# Powder patterns and thermal motion: VCo5F20, polymorph S9

DFT here is VASP in r²SCAN+rVV10.

The nominal charges in VCo5F20 are V +5, Co +3 and F -1.

The phonons here are calculated in the learned interatomic potential that was used for the structure search.

A powder pattern is how a laboratory would recognise the phase. The lines' places follow from the cell by Bragg's law, λ = 2d sin θ, and their strengths from the structure factor F = Σ f·exp(−2π² g·U·g)·exp(2πi g·r), summed over the atoms. Here g is the reciprocal vector of length 1/d, r an atom's place, U its tensor of mean square displacements, and f its scattering strength. For X-rays f starts at the atomic number and falls with sin θ/λ, and for neutrons it's a fixed length, which doesn't grow with the atomic number. Both come from standard tables for neutral, natural atoms. The wavelength is set to λ = 1.5406 Å (copper Kα₁) throughout.

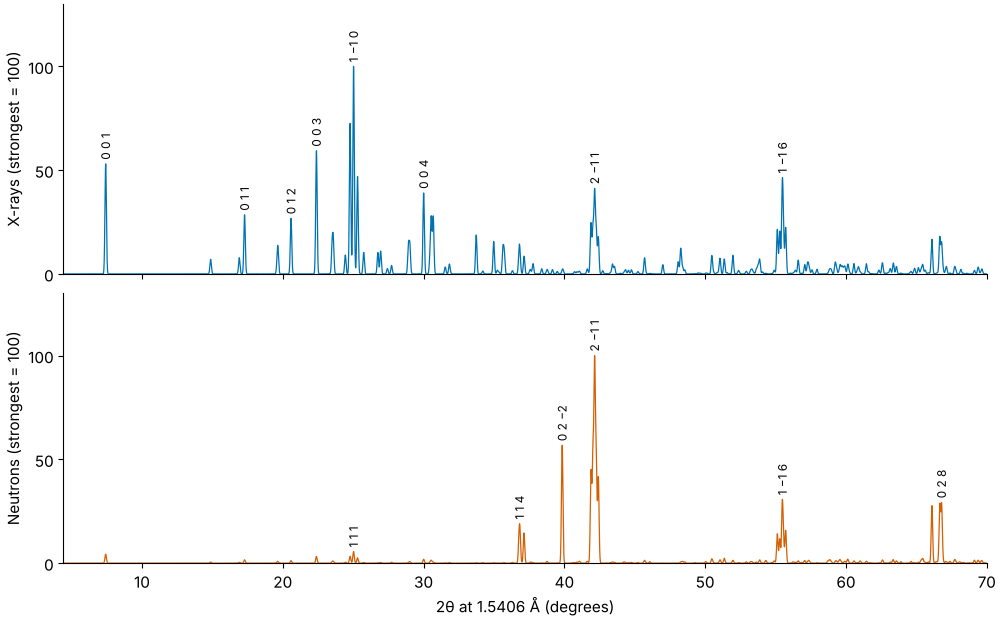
The calculated powder pattern of S9, for X-rays (top) and neutrons (bottom). Lines are given a full width of 0.12°, and some strong peaks are labelled, in the conventional cell of S9, by the reflection that adds the most at their top.

## Polymorph S9

DFT's static cell, in P1, has a = 4.839, b = 5.292 and c = 11.968 Å, with α = 80.4°, β = 89.8° and γ = 89.5°. The thermal strain comes from the learned potential's phonons in twelve strained cells. To first order it is the elastic compliance times Σ E·γ/V, where E is a mode's energy with its zero-point part, γ its Grüneisen tensor and V the volume. At 300 K that gives 0.92%, 0.46% and 0.91% along a, b and c. The cell then has a = 4.884, b = 5.316 and c = 12.077 Å, with α = 80.3°, β = 89.7° and γ = 89.4°, which is 2.3% larger in volume. The fractional coordinates are left as DFT's.

### Thermal motion

An atom of mass m has U = Σ E·e·e*/(m·ω²), averaged over the mesh's wave vectors and summed over the branches, where E is a mode's energy with its zero-point part and e the atom's part of its eigenvector. These come from the learned potential's harmonic phonons, on a mesh of 12×12×4. A finite mesh misses a little of the longest waves' motion. At 300 K the distinct sites have the following, in Å², with B = 8π²U for the mean.

| Element and Wyckoff letter | x | y | z | Least U | Middle | Greatest | Mean U | B |
| --- | --- | --- | --- | --- | --- | --- | --- | --- |
| F a | 0.3946 | 0.8295 | 0.4554 | 0.0079 | 0.0123 | 0.0191 | 0.0131 | 1.03 |
| F a | 0.2200 | 0.1183 | 0.2560 | 0.0064 | 0.0125 | 0.0167 | 0.0119 | 0.94 |
| F a | 0.8395 | 0.7204 | 0.3375 | 0.0067 | 0.0130 | 0.0159 | 0.0119 | 0.94 |
| F a | 0.2499 | 0.5411 | 0.6489 | 0.0076 | 0.0141 | 0.0229 | 0.0149 | 1.17 |
| F a | 0.9011 | 0.5015 | 0.1496 | 0.0081 | 0.0118 | 0.0149 | 0.0116 | 0.92 |
| F a | 0.8662 | 0.3256 | 0.9434 | 0.0064 | 0.0094 | 0.0120 | 0.0092 | 0.73 |
| F a | 0.3859 | 0.2210 | 0.8482 | 0.0083 | 0.0121 | 0.0177 | 0.0127 | 1.00 |
| F a | 0.2089 | 0.9190 | 0.0387 | 0.0060 | 0.0121 | 0.0167 | 0.0116 | 0.92 |
| F a | 0.8527 | 0.9140 | 0.5451 | 0.0097 | 0.0198 | 0.0362 | 0.0219 | 1.73 |
| F a | 0.3973 | 0.9811 | 0.6460 | 0.0111 | 0.0249 | 0.0287 | 0.0216 | 1.71 |
| F a | 0.7282 | 0.6302 | 0.7303 | 0.0078 | 0.0150 | 0.0192 | 0.0140 | 1.11 |
| F a | 0.3480 | 0.6328 | 0.2505 | 0.0066 | 0.0129 | 0.0165 | 0.0120 | 0.95 |
| F a | 0.7097 | 0.2142 | 0.3372 | 0.0066 | 0.0117 | 0.0156 | 0.0113 | 0.89 |
| F a | 0.8946 | 0.1335 | 0.7471 | 0.0102 | 0.0227 | 0.0241 | 0.0190 | 1.50 |
| F a | 0.3706 | 0.4080 | 0.0420 | 0.0076 | 0.0124 | 0.0149 | 0.0117 | 0.92 |
| F a | 0.1658 | 0.6781 | 0.8559 | 0.0077 | 0.0098 | 0.0137 | 0.0104 | 0.82 |
| F a | 0.7148 | 0.8195 | 0.9567 | 0.0073 | 0.0119 | 0.0156 | 0.0116 | 0.92 |
| F a | 0.6886 | 0.0196 | 0.1398 | 0.0078 | 0.0117 | 0.0147 | 0.0114 | 0.90 |
| F a | 0.1803 | 0.3352 | 0.4463 | 0.0102 | 0.0220 | 0.0250 | 0.0191 | 1.50 |
| F a | 0.6779 | 0.4572 | 0.5512 | 0.0110 | 0.0202 | 0.0279 | 0.0197 | 1.55 |
| V a | 0.5679 | 0.7415 | 0.5913 | 0.0067 | 0.0086 | 0.0120 | 0.0091 | 0.72 |
| Co a | 0.5342 | 0.1133 | 0.9935 | 0.0052 | 0.0057 | 0.0075 | 0.0062 | 0.49 |
| Co a | 0.5351 | 0.9232 | 0.2902 | 0.0055 | 0.0063 | 0.0077 | 0.0065 | 0.51 |
| Co a | 0.0401 | 0.6168 | 0.0093 | 0.0056 | 0.0066 | 0.0078 | 0.0067 | 0.53 |
| Co a | 0.0440 | 0.4112 | 0.3119 | 0.0059 | 0.0065 | 0.0097 | 0.0074 | 0.58 |
| Co a | 0.0531 | 0.3966 | 0.7838 | 0.0066 | 0.0082 | 0.0104 | 0.0084 | 0.66 |

| T (K) | Mean U of F | Mean U of V | Mean U of Co |
| --- | --- | --- | --- |
| 0 | 0.0042 | 0.0018 | 0.0016 |
| 100 | 0.0061 | 0.0035 | 0.0028 |
| 200 | 0.0099 | 0.0062 | 0.0048 |
| 300 | 0.0140 | 0.0091 | 0.0070 |
| 400 | 0.0183 | 0.0120 | 0.0092 |
| 600 | 0.0270 | 0.0178 | 0.0137 |
| 900 | 0.0403 | 0.0266 | 0.0204 |

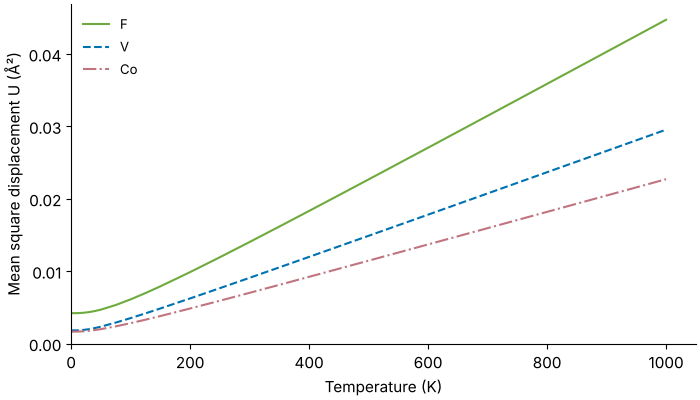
The harmonic mean square displacement along one direction in S9, averaged over directions and over each element's atoms. What remains at 0 K is zero-point motion.

### The strongest X-ray line, worked through

For 1 1 0, d = 3.5900 Å, so 2θ = 24.78° and sin θ/λ = 0.1393 per Å. Each element's sum is over its atoms in the calculated cell of 26, and holds their phases and thermal factors.

| Element | f (electrons) | Sum, real part | Imaginary part |
| --- | --- | --- | --- |
| F | 7.73 | −0.733 | −0.188 |
| V | 19.03 | −0.359 | 0.917 |
| Co | 23.29 | −3.989 | −0.779 |

Adding f times each sum gives |F| = 105.4 electrons. The line's strength is |F|² times the number of equivalent reflections, 2, times the Lorentz and polarisation factor (1 + cos²2θ)/(sin²θ·cos θ) = 40.6. Neutrons have the same form without the factor 1 + cos²2θ.

### Lines

From 2θ = 3.1° to 70°, 184 distinct reflections reach 1% of the strongest for X-rays or for neutrons. These are the 150 strongest. Reflections that overlap are listed apart.

| h k l | d (Å) | 2θ (°) | Equivalents | X-ray F (electrons) | X-ray strength (strongest = 100) | Neutron F (fm) | Neutron strength (strongest = 100) |
| --- | --- | --- | --- | --- | --- | --- | --- |
| 0 0 1 | 11.9030 | 7.42 | 2 | 26.4 | 73.2 | 5.0 | 7.7 |
| 0 0 2 | 5.9515 | 14.87 | 2 | 19.4 | 9.7 | 3.5 | 1.0 |
| 0 1 0 | 5.2395 | 16.91 | 2 | 23.3 | 10.8 | 3.5 | 0.7 |
| 0 1 1 | 5.1261 | 17.29 | 2 | 45.5 | 39.3 | 7.0 | 2.9 |
| 1 0 1 | 4.5235 | 19.61 | 2 | 23.0 | 7.8 | 3.8 | 0.6 |
| 1 0 −1 | 4.5124 | 19.66 | 2 | 30.1 | 13.2 | 4.8 | 1.0 |
| 0 1 2 | 4.3113 | 20.58 | 2 | 52.8 | 36.9 | 7.3 | 2.2 |
| 0 0 3 | 3.9677 | 22.39 | 2 | 85.8 | 81.9 | 12.9 | 5.7 |
| 1 0 2 | 3.7817 | 23.51 | 2 | 42.6 | 18.3 | 6.0 | 1.1 |
| 1 0 −2 | 3.7687 | 23.59 | 2 | 44.9 | 20.1 | 6.7 | 1.4 |
| 0 1 −2 | 3.6389 | 24.44 | 2 | 36.9 | 12.6 | 5.2 | 0.8 |
| 1 1 0 | 3.5900 | 24.78 | 2 | 105.4 | 100.0 | 14.3 | 5.9 |
| 1 1 1 | 3.5557 | 25.02 | 2 | 81.5 | 58.5 | 13.7 | 5.2 |
| 1 −1 0 | 3.5549 | 25.03 | 2 | 95.1 | 79.7 | 13.1 | 4.8 |
| −1 1 1 | 3.5162 | 25.31 | 2 | 86.7 | 64.7 | 12.9 | 4.6 |
| 0 1 3 | 3.4573 | 25.75 | 2 | 41.5 | 14.3 | 4.7 | 0.6 |
| 1 1 −1 | 3.3297 | 26.75 | 2 | 43.1 | 14.2 | 4.3 | 0.4 |
| 1 −1 1 | 3.3059 | 26.95 | 2 | 44.9 | 15.2 | 5.0 | 0.6 |
| 1 1 2 | 3.2492 | 27.43 | 2 | 22.2 | 3.6 | 1.8 | 0.1 |
| −1 1 2 | 3.2150 | 27.73 | 2 | 28.3 | 5.7 | 5.8 | 0.8 |
| 1 0 3 | 3.0847 | 28.92 | 2 | 53.4 | 18.5 | 5.2 | 0.6 |
| 1 0 −3 | 3.0741 | 29.02 | 2 | 53.6 | 18.5 | 7.7 | 1.2 |
| 0 0 4 | 2.9757 | 30.00 | 2 | 94.7 | 53.8 | 12.9 | 3.3 |
| 0 1 −3 | 2.9331 | 30.45 | 2 | 40.8 | 9.7 | 6.5 | 0.8 |
| 1 1 −2 | 2.9245 | 30.54 | 2 | 78.9 | 36.0 | 11.2 | 2.4 |
| 1 −1 2 | 2.9113 | 30.68 | 2 | 81.3 | 37.8 | 7.0 | 0.9 |
| 1 1 3 | 2.8345 | 31.54 | 2 | 29.3 | 4.6 | 3.8 | 0.3 |
| −1 1 3 | 2.8091 | 31.83 | 2 | 35.4 | 6.6 | 5.5 | 0.5 |
| 0 2 1 | 2.6546 | 33.74 | 2 | 74.6 | 25.9 | 5.1 | 0.4 |
| 0 2 0 | 2.6197 | 34.20 | 2 | 20.8 | 2.0 | 5.4 | 0.5 |
| 0 2 2 | 2.5631 | 34.98 | 2 | 70.8 | 21.6 | 4.9 | 0.4 |
| 1 0 4 | 2.5451 | 35.23 | 2 | 23.7 | 2.4 | 3.4 | 0.2 |
| 1 1 −3 | 2.5176 | 35.63 | 2 | 62.5 | 16.1 | 3.6 | 0.2 |
| 1 −1 3 | 2.5112 | 35.73 | 2 | 58.1 | 13.8 | 4.8 | 0.3 |
| 0 2 −1 | 2.4721 | 36.31 | 2 | 23.4 | 2.2 | 6.7 | 0.6 |
| 2 0 0 | 2.4417 | 36.78 | 2 | 59.5 | 13.7 | 37.9 | 19.5 |
| 1 1 4 | 2.4374 | 36.85 | 2 | 52.9 | 10.7 | 40.8 | 22.5 |
| −1 1 4 | 2.4195 | 37.13 | 2 | 49.1 | 9.1 | 43.7 | 25.4 |
| 0 1 −4 | 2.4177 | 37.16 | 2 | 28.5 | 3.1 | 7.3 | 0.7 |
| 2 0 1 | 2.3935 | 37.55 | 2 | 20.8 | 1.6 | 0.8 | 0.0 |
| 2 0 −1 | 2.3902 | 37.60 | 2 | 22.6 | 1.9 | 8.7 | 1.0 |
| 0 0 5 | 2.3806 | 37.76 | 2 | 27.6 | 2.8 | 6.4 | 0.5 |
| 0 2 3 | 2.3792 | 37.78 | 2 | 34.1 | 4.2 | 2.3 | 0.1 |
| 1 2 1 | 2.3429 | 38.39 | 2 | 31.4 | 3.4 | 4.2 | 0.2 |
| −1 2 1 | 2.3218 | 38.75 | 2 | 24.1 | 2.0 | 9.2 | 1.0 |
| 1 −2 0 | 2.2991 | 39.15 | 2 | 29.4 | 2.9 | 3.2 | 0.1 |
| 1 2 2 | 2.2800 | 39.49 | 2 | 22.5 | 1.7 | 4.7 | 0.3 |
| 0 2 −2 | 2.2607 | 39.84 | 2 | 7.6 | 0.2 | 92.3 | 100.0 |
| −1 2 2 | 2.2591 | 39.87 | 2 | 24.5 | 1.9 | 11.2 | 1.5 |
| 2 −1 0 | 2.2049 | 40.90 | 2 | 22.0 | 1.5 | 8.8 | 0.9 |
| 1 1 −4 | 2.1682 | 41.62 | 2 | 32.6 | 3.1 | 11.9 | 1.5 |
| 0 2 4 | 2.1556 | 41.87 | 2 | 60.2 | 10.5 | 3.3 | 0.1 |
| 2 1 −1 | 2.1549 | 41.89 | 2 | 89.8 | 23.3 | 85.1 | 77.7 |
| 1 2 3 | 2.1483 | 42.02 | 2 | 101.0 | 29.2 | 91.8 | 89.9 |
| 1 0 5 | 2.1428 | 42.14 | 2 | 92.2 | 24.2 | 85.2 | 77.1 |
| 2 −1 1 | 2.1420 | 42.15 | 2 | 101.3 | 29.3 | 92.8 | 91.3 |
| 1 0 −5 | 2.1369 | 42.26 | 2 | 99.3 | 27.9 | 91.3 | 88.1 |
| 2 1 2 | 2.1344 | 42.31 | 2 | 24.7 | 1.7 | 9.4 | 0.9 |
| −1 2 3 | 2.1296 | 42.41 | 2 | 92.8 | 24.2 | 83.6 | 73.3 |
| −2 1 2 | 2.1150 | 42.72 | 2 | 28.2 | 2.2 | 4.3 | 0.2 |
| 2 0 3 | 2.0827 | 43.41 | 2 | 49.6 | 6.6 | 9.9 | 1.0 |
| 2 0 −3 | 2.0762 | 43.56 | 2 | 43.3 | 5.0 | 8.3 | 0.7 |
| 0 1 −5 | 2.0411 | 44.34 | 2 | 32.8 | 2.7 | 6.1 | 0.4 |
| 2 1 −2 | 2.0320 | 44.55 | 2 | 27.6 | 1.9 | 5.1 | 0.3 |
| 2 −1 2 | 2.0232 | 44.76 | 2 | 33.6 | 2.8 | 8.3 | 0.7 |
| 2 1 3 | 2.0035 | 45.22 | 2 | 25.8 | 1.6 | 7.8 | 0.6 |
| 0 0 6 | 1.9838 | 45.70 | 2 | 64.9 | 10.0 | 15.0 | 2.1 |
| 0 2 5 | 1.9321 | 46.99 | 2 | 52.6 | 6.2 | 3.7 | 0.1 |
| 2 0 4 | 1.8909 | 48.08 | 2 | 61.8 | 8.1 | 4.0 | 0.1 |
| 2 0 −4 | 1.8843 | 48.26 | 2 | 79.3 | 13.2 | 7.2 | 0.4 |
| 1 1 −5 | 1.8838 | 48.27 | 2 | 37.6 | 3.0 | 9.1 | 0.7 |
| 2 1 −3 | 1.8793 | 48.40 | 2 | 44.4 | 4.1 | 13.2 | 1.5 |
| 2 −1 3 | 1.8739 | 48.54 | 2 | 31.1 | 2.0 | 6.3 | 0.3 |
| 2 2 1 | 1.8068 | 50.47 | 2 | 80.1 | 12.2 | 21.8 | 3.7 |
| −1 2 5 | 1.7904 | 50.96 | 2 | 28.6 | 1.5 | 4.5 | 0.2 |
| −2 2 1 | 1.7875 | 51.05 | 2 | 74.0 | 10.1 | 19.5 | 2.9 |
| 2 2 2 | 1.7778 | 51.35 | 2 | 71.0 | 9.2 | 19.2 | 2.8 |
| −2 2 2 | 1.7581 | 51.97 | 2 | 79.8 | 11.3 | 17.0 | 2.1 |
| 2 1 −4 | 1.7195 | 53.23 | 2 | 36.9 | 2.3 | 13.2 | 1.2 |
| 2 −1 4 | 1.7165 | 53.33 | 2 | 40.4 | 2.7 | 11.4 | 0.9 |
| 2 0 5 | 1.7075 | 53.63 | 2 | 37.4 | 2.3 | 8.8 | 0.6 |
| 0 1 7 | 1.7043 | 53.74 | 2 | 52.6 | 4.5 | 6.2 | 0.3 |
| 2 0 −5 | 1.7015 | 53.84 | 2 | 30.9 | 1.6 | 4.7 | 0.2 |
| 0 0 7 | 1.7004 | 53.87 | 2 | 69.4 | 7.9 | 19.6 | 2.7 |
| 0 3 −1 | 1.6874 | 54.32 | 2 | 11.2 | 0.2 | 14.8 | 1.5 |
| 1 3 1 | 1.6710 | 54.90 | 2 | 39.8 | 2.5 | 17.0 | 2.0 |
| 2 2 −2 | 1.6648 | 55.12 | 2 | 138.0 | 29.6 | 61.3 | 25.3 |
| 1 3 2 | 1.6600 | 55.29 | 2 | 132.0 | 26.8 | 55.2 | 20.5 |
| 1 1 −6 | 1.6552 | 55.47 | 2 | 130.2 | 25.9 | 57.7 | 22.2 |
| 1 −1 6 | 1.6550 | 55.48 | 2 | 136.2 | 28.4 | 62.4 | 26.0 |
| 2 −2 2 | 1.6530 | 55.55 | 2 | 133.0 | 27.0 | 53.8 | 19.3 |
| 1 3 0 | 1.6496 | 55.67 | 2 | 35.3 | 1.9 | 17.0 | 1.9 |
| −1 3 2 | 1.6485 | 55.72 | 2 | 139.6 | 29.5 | 63.7 | 26.9 |
| 0 2 −5 | 1.6298 | 56.41 | 2 | 38.0 | 2.1 | 6.3 | 0.3 |
| −1 2 6 | 1.6247 | 56.61 | 2 | 37.5 | 2.1 | 12.7 | 1.0 |
| 2 2 4 | 1.6246 | 56.61 | 2 | 70.1 | 7.2 | 12.2 | 1.0 |
| 1 1 7 | 1.6125 | 57.07 | 2 | 63.0 | 5.7 | 15.9 | 1.6 |
| 1 0 7 | 1.6076 | 57.26 | 2 | 36.6 | 1.9 | 6.9 | 0.3 |
| −2 2 4 | 1.6075 | 57.27 | 2 | 51.9 | 3.8 | 6.4 | 0.3 |
| −1 1 7 | 1.6058 | 57.33 | 2 | 52.7 | 3.9 | 16.1 | 1.6 |
| 1 0 −7 | 1.6041 | 57.40 | 2 | 38.9 | 2.1 | 9.8 | 0.6 |
| 1 3 −1 | 1.5994 | 57.58 | 2 | 44.1 | 2.7 | 4.6 | 0.1 |
| 1 −3 1 | 1.5905 | 57.94 | 2 | 47.3 | 3.1 | 7.9 | 0.4 |
| 3 0 2 | 1.5715 | 58.70 | 2 | 17.9 | 0.4 | 16.8 | 1.7 |
| 3 0 −2 | 1.5687 | 58.82 | 2 | 42.1 | 2.4 | 19.7 | 2.4 |
| 2 −1 5 | 1.5654 | 58.96 | 2 | 38.1 | 1.9 | 11.3 | 0.8 |
| 3 1 0 | 1.5589 | 59.23 | 2 | 68.9 | 6.3 | 3.7 | 0.1 |
| 2 −2 3 | 1.5581 | 59.26 | 2 | 28.9 | 1.1 | 15.7 | 1.5 |
| 3 1 1 | 1.5565 | 59.33 | 2 | 52.4 | 3.6 | 14.2 | 1.2 |
| 0 2 7 | 1.5513 | 59.55 | 2 | 35.8 | 1.7 | 12.7 | 1.0 |
| 3 −1 0 | 1.5502 | 59.59 | 2 | 60.7 | 4.8 | 18.9 | 2.1 |
| 1 2 −5 | 1.5477 | 59.70 | 2 | 45.1 | 2.6 | 8.7 | 0.4 |
| −3 1 1 | 1.5465 | 59.75 | 2 | 49.7 | 3.2 | 6.3 | 0.2 |
| 1 −2 5 | 1.5443 | 59.84 | 2 | 47.3 | 2.9 | 9.0 | 0.5 |
| 2 0 6 | 1.5424 | 59.92 | 2 | 56.4 | 4.1 | 7.6 | 0.3 |
| 0 3 5 | 1.5378 | 60.12 | 2 | 50.7 | 3.3 | 16.0 | 1.5 |
| 2 0 −6 | 1.5370 | 60.15 | 2 | 45.9 | 2.7 | 11.0 | 0.7 |
| 1 3 −2 | 1.5276 | 60.56 | 2 | 68.4 | 5.9 | 4.9 | 0.1 |
| 2 2 5 | 1.5227 | 60.78 | 2 | 36.6 | 1.7 | 8.4 | 0.4 |
| 1 −3 2 | 1.5203 | 60.89 | 2 | 61.0 | 4.6 | 7.7 | 0.3 |
| −3 1 2 | 1.5175 | 61.01 | 2 | 32.3 | 1.3 | 18.1 | 1.9 |
| 3 0 3 | 1.5078 | 61.44 | 2 | 38.5 | 1.8 | 6.0 | 0.2 |
| −2 2 5 | 1.5077 | 61.45 | 2 | 63.6 | 4.9 | 13.0 | 1.0 |
| 3 1 −2 | 1.4885 | 62.33 | 2 | 43.2 | 2.2 | 6.4 | 0.2 |
| 3 −1 2 | 1.4833 | 62.57 | 2 | 69.2 | 5.6 | 17.3 | 1.7 |
| 1 2 7 | 1.4824 | 62.62 | 2 | 46.4 | 2.5 | 16.1 | 1.4 |
| 1 3 5 | 1.4714 | 63.14 | 2 | 52.9 | 3.2 | 9.5 | 0.5 |
| −3 1 3 | 1.4673 | 63.33 | 2 | 42.1 | 2.0 | 20.4 | 2.3 |
| 0 2 −6 | 1.4665 | 63.37 | 2 | 70.5 | 5.6 | 13.4 | 1.0 |
| −1 3 5 | 1.4622 | 63.58 | 2 | 65.9 | 4.9 | 16.2 | 1.4 |
| 2 3 1 | 1.4412 | 64.62 | 2 | 38.0 | 1.6 | 16.7 | 1.5 |
| 1 1 8 | 1.4361 | 64.88 | 2 | 53.9 | 3.1 | 6.2 | 0.2 |
| −1 1 8 | 1.4309 | 65.14 | 2 | 60.6 | 3.9 | 11.6 | 0.7 |
| 3 1 −3 | 1.4251 | 65.44 | 2 | 63.9 | 4.3 | 18.5 | 1.8 |
| 1 0 8 | 1.4247 | 65.46 | 2 | 41.6 | 1.8 | 20.0 | 2.1 |
| 3 −1 3 | 1.4215 | 65.62 | 2 | 44.7 | 2.1 | 5.4 | 0.1 |
| 3 1 4 | 1.4124 | 66.10 | 2 | 148.2 | 22.8 | 98.2 | 49.6 |
| 2 1 7 | 1.4020 | 66.66 | 2 | 48.0 | 2.3 | 6.1 | 0.2 |
| −3 1 4 | 1.4019 | 66.66 | 2 | 146.2 | 21.7 | 98.4 | 49.2 |
| 0 2 8 | 1.3995 | 66.79 | 2 | 140.3 | 19.9 | 99.3 | 49.9 |
| 2 0 7 | 1.3977 | 66.89 | 2 | 54.9 | 3.0 | 18.8 | 1.8 |
| −2 1 7 | 1.3931 | 67.14 | 2 | 40.3 | 1.6 | 4.0 | 0.1 |
| 2 0 −7 | 1.3931 | 67.14 | 2 | 48.7 | 2.4 | 6.7 | 0.2 |
| 3 2 0 | 1.3888 | 67.37 | 2 | 26.2 | 0.7 | 17.8 | 1.6 |
| 1 3 6 | 1.3826 | 67.71 | 2 | 59.3 | 3.5 | 19.3 | 1.8 |
| −1 3 6 | 1.3747 | 68.16 | 2 | 55.7 | 3.0 | 10.3 | 0.5 |
| 2 2 −5 | 1.3579 | 69.12 | 2 | 49.7 | 2.3 | 23.0 | 2.5 |
| 1 3 −4 | 1.3533 | 69.39 | 2 | 41.4 | 1.6 | 4.2 | 0.1 |
| 2 −2 5 | 1.3533 | 69.39 | 2 | 53.1 | 2.6 | 21.3 | 2.2 |
| 1 −3 4 | 1.3488 | 69.66 | 2 | 51.5 | 2.5 | 14.3 | 1.0 |

## Limits

As a test, six supercells were drawn from the harmonic phonons' own distribution of displacements, with zero-point motion. This is the rms force that the harmonic constants miss in them, as a share of the whole, at the first of 100, 300 and 600 K where it passes 40%. The test's supercell is smaller than the phonons', and has harmonic constants of its own. A large share need not shift an element's mean frequency much.

| T (K) | All atoms of S9 | F | V | Co |
| --- | --- | --- | --- | --- |
| 600 | 43% | 43% | 37% | 45% |

Texture, absorption, anomalous scattering and diffuse scattering are left out. The neutron pattern is the nuclei's alone, with no magnetic lines. In S9 43% of the rms force at 600 K isn't harmonic, so its values at that temperature and above are rough. No separate long-range electric term is added to the phonons, so the splitting of longitudinal from transverse optical modes is missing at Γ and rough near it. Fluorescence from Co would raise the background at this wavelength (copper Kα₁).
